# Photoelasticity: Rb3Sb5Br28, polymorph S1

The nominal charges in Rb3Sb5Br28 are Rb +1, Sb +5 and Br -1.

The modes are from r²SCAN+rVV10, and the response to a field from r²SCAN, in our DFT code.

A strain changes the refractive indices. The photoelastic tensor p is the slope of the inverse of ε∞ against the strain.

The relaxed cell was strained in each of the six ways, in both senses, with the atoms held at their fractional places. The stress in GPa, positive in tension, and the forces in eV/Å are from r²SCAN+rVV10 on a mesh of 4×3×3 k-points. ε∞ is from r²SCAN on a mesh of 3×3×3. That was only the starting mesh: at a gap of 0.88 eV our DFT code was left to choose the final one, which needn't settle ε∞ itself, and a finer start needn't end on a finer mesh. Shears are engineering strains, and tensors are listed as xx, yy, zz, yz, xz and xy. Our DFT code returned:

```
strain xx +1%
stress 0.6399 0.1924 0.2273 0.0258 0.0318 -0.0208
ε∞ 4.493348 4.216959 4.316810 -0.362994 0.099018 -0.106061
Br1 0.06013 -0.00802 0.00200
Br2 0.00022 0.01089 0.01896
Br3 0.00232 -0.01187 0.01058
Br4 0.09273 -0.03609 -0.03470
Br5 0.00033 0.01456 -0.00446
Br6 -0.04577 0.01521 0.06118
Br7 0.08727 0.05579 -0.03678
Br8 -0.09952 -0.03913 -0.03526
Br9 -0.00153 0.00352 -0.00734
Br10 0.06441 -0.03801 -0.04359
Br11 -0.01284 0.00693 -0.01501
Br12 0.08385 0.02483 0.03215
Br13 -0.01549 -0.00525 -0.00080
Br14 -0.08647 -0.03466 -0.03132
Br15 -0.00448 0.02457 -0.00694
Br16 -0.09862 0.02853 0.03942
Br17 0.09986 0.01169 0.06629
Br18 0.06940 -0.06610 0.04011
Br19 -0.10960 0.03843 -0.08526
Br20 0.08376 -0.02769 0.06391
Br21 -0.09721 -0.02795 -0.04112
Br22 0.09436 0.03526 0.04661
Br23 -0.09226 0.04257 0.03418
Br24 0.09327 -0.03202 -0.03809
Br25 0.09227 -0.03360 -0.03063
Br26 0.22195 0.00471 -0.00578
Br27 0.09264 0.03159 0.03701
Br28 -0.28089 -0.00412 0.00850
Rb1 -0.00150 -0.00236 0.00178
Rb2 0.00384 -0.00729 0.00545
Rb3 -0.00040 0.00224 -0.00219
Sb1 0.00664 -0.00987 0.01041
Sb2 -0.15453 -0.00540 -0.02867
Sb3 -0.00654 0.02424 -0.01181
Sb4 0.01393 0.00999 0.00331
Sb5 -0.15552 0.00386 -0.02210

strain xx -1%
stress -0.6880 -0.2072 -0.2488 -0.0306 -0.0343 0.0223
ε∞ 4.480402 4.193439 4.297687 -0.326472 0.094065 -0.100890
Br1 -0.06817 0.00785 -0.00107
Br2 -0.00095 -0.01071 -0.01841
Br3 -0.00151 0.01119 -0.01006
Br4 -0.09920 0.03919 0.03749
Br5 0.00064 -0.01610 0.00539
Br6 0.05122 -0.01698 -0.06619
Br7 -0.09126 -0.06113 0.03939
Br8 0.10518 0.04284 0.03908
Br9 0.00142 -0.00553 0.00826
Br10 -0.06664 0.03899 0.04691
Br11 0.01394 -0.00642 0.01457
Br12 -0.09025 -0.02908 -0.03481
Br13 0.01619 0.00576 0.00062
Br14 0.08999 0.03750 0.03248
Br15 0.00648 -0.02567 0.00680
Br16 0.10450 -0.03012 -0.04346
Br17 -0.10475 -0.01275 -0.07369
Br18 -0.07000 0.06840 -0.04184
Br19 0.11367 -0.04274 0.09134
Br20 -0.08744 0.03017 -0.06797
Br21 0.10343 0.03026 0.04440
Br22 -0.09807 -0.03815 -0.04956
Br23 0.09835 -0.04606 -0.03690
Br24 -0.09867 0.03372 0.04152
Br25 -0.09813 0.03839 0.03248
Br26 -0.24704 -0.00631 0.00367
Br27 -0.09880 -0.03274 -0.04052
Br28 0.31264 0.00537 -0.00825
Rb1 0.00135 0.00387 -0.00250
Rb2 -0.00309 0.00874 -0.00540
Rb3 0.00076 -0.00359 0.00246
Sb1 -0.00774 0.01135 -0.01180
Sb2 0.15897 0.00696 0.02965
Sb3 0.00522 -0.02416 0.01252
Sb4 -0.01339 -0.00966 -0.00352
Sb5 0.16116 -0.00268 0.02696

strain yy +1%
stress 0.1923 0.5207 0.2224 -0.0555 -0.0030 -0.0001
ε∞ 4.512367 4.231326 4.335552 -0.355673 0.100066 -0.109880
Br1 0.00187 -0.09280 0.04790
Br2 -0.01148 0.04875 0.06006
Br3 -0.00292 -0.08279 0.04340
Br4 0.03142 -0.05590 -0.02108
Br5 0.01122 0.11036 -0.05500
Br6 -0.01981 0.04106 0.01928
Br7 0.05834 0.06497 -0.02102
Br8 -0.02608 -0.05267 -0.01949
Br9 -0.00301 0.09226 -0.04497
Br10 0.04255 -0.05265 -0.03395
Br11 -0.00910 0.12437 -0.06754
Br12 0.02014 0.03379 0.02137
Br13 -0.00700 -0.10342 0.04696
Br14 -0.03009 -0.04596 -0.02392
Br15 0.00747 0.19946 -0.06002
Br16 -0.02533 0.04971 0.02102
Br17 0.01850 -0.00429 0.00993
Br18 0.06270 -0.08080 0.04230
Br19 -0.02332 0.00716 -0.01220
Br20 0.02003 -0.00639 0.01122
Br21 -0.02164 -0.04186 -0.01428
Br22 0.02722 0.06181 0.02415
Br23 -0.03109 0.06113 0.02307
Br24 0.02609 -0.03626 -0.02028
Br25 0.02831 -0.04991 -0.02247
Br26 -0.01293 -0.00717 0.00460
Br27 0.02373 0.04402 0.02086
Br28 0.01424 0.00084 -0.00589
Rb1 -0.00306 -0.00039 0.00465
Rb2 0.00691 0.00607 -0.00237
Rb3 0.00438 -0.01037 0.00124
Sb1 0.00049 0.00000 -0.01252
Sb2 -0.10841 -0.03905 -0.06960
Sb3 0.00589 -0.03014 0.02200
Sb4 -0.00678 -0.01489 -0.00067
Sb5 -0.06945 -0.13808 0.08326

strain yy -1%
stress -0.2074 -0.5565 -0.2432 0.0640 0.0031 -0.0012
ε∞ 4.464603 4.181078 4.281780 -0.333901 0.093630 -0.097648
Br1 -0.00176 0.09796 -0.05271
Br2 0.01250 -0.04948 -0.06209
Br3 0.00365 0.08804 -0.04721
Br4 -0.03480 0.05876 0.02223
Br5 -0.01153 -0.11780 0.06129
Br6 0.02277 -0.04116 -0.02013
Br7 -0.06114 -0.06774 0.02208
Br8 0.02747 0.05439 0.02154
Br9 0.00309 -0.10010 0.05002
Br10 -0.04370 0.05409 0.03506
Br11 0.00996 -0.13084 0.07280
Br12 -0.02224 -0.03474 -0.02292
Br13 0.00743 0.10993 -0.05176
Br14 0.03143 0.04803 0.02423
Br15 -0.00999 -0.22011 0.06780
Br16 0.02737 -0.05096 -0.02268
Br17 -0.01883 0.00429 -0.01145
Br18 -0.06679 0.08327 -0.04497
Br19 0.02261 -0.00791 0.01095
Br20 -0.01902 0.00632 -0.00968
Br21 0.02369 0.04344 0.01512
Br22 -0.02742 -0.06317 -0.02461
Br23 0.03424 -0.06336 -0.02456
Br24 -0.02755 0.03658 0.02136
Br25 -0.03035 0.05229 0.02264
Br26 0.01078 0.00639 -0.00631
Br27 -0.02595 -0.04430 -0.02214
Br28 -0.01399 -0.00115 0.00700
Rb1 0.00265 0.00052 -0.00534
Rb2 -0.00648 -0.00644 0.00336
Rb3 -0.00454 0.01176 -0.00191
Sb1 -0.00151 0.00072 0.01302
Sb2 0.11452 0.03890 0.07304
Sb3 -0.00772 0.03193 -0.02398
Sb4 0.00770 0.01659 -0.00022
Sb5 0.07344 0.15502 -0.08885

strain zz +1%
stress 0.2290 0.2235 0.4862 0.0015 0.0169 -0.0181
ε∞ 4.505151 4.228436 4.333896 -0.355394 0.098696 -0.104368
Br1 0.00112 -0.04528 0.06468
Br2 -0.03320 0.07361 0.13378
Br3 -0.00017 -0.03991 0.07852
Br4 0.02686 -0.02262 -0.05474
Br5 0.00036 0.05267 -0.08421
Br6 -0.01198 0.00803 0.07214
Br7 0.03824 0.02290 -0.02528
Br8 -0.03133 -0.02297 -0.05716
Br9 0.00562 0.04543 -0.08295
Br10 0.05923 -0.05884 -0.07675
Br11 0.00165 0.06593 -0.09221
Br12 0.02701 0.01307 0.04951
Br13 0.00213 -0.05026 0.07523
Br14 -0.02382 -0.02167 -0.05873
Br15 -0.00186 0.03816 -0.01490
Br16 -0.02409 0.02161 0.06295
Br17 0.08026 0.01296 0.09156
Br18 0.02951 -0.03399 0.03543
Br19 -0.07548 0.02563 -0.05767
Br20 0.05594 -0.02622 0.03632
Br21 -0.03254 -0.02474 -0.06243
Br22 0.03788 0.02610 0.06662
Br23 -0.03102 0.02179 0.04793
Br24 0.02891 -0.02315 -0.06672
Br25 0.02969 -0.02420 -0.05365
Br26 -0.00463 0.00212 0.01160
Br27 0.02844 0.02025 0.06650
Br28 0.00986 -0.00586 -0.02364
Rb1 0.00460 0.00117 -0.00558
Rb2 -0.00186 0.00341 -0.00566
Rb3 -0.00268 -0.00328 0.00552
Sb1 -0.00634 0.00511 0.01105
Sb2 -0.05147 -0.06370 -0.12955
Sb3 -0.00977 -0.01533 0.01454
Sb4 0.00992 0.00500 0.01234
Sb5 -0.13499 0.01704 0.01568

strain zz -1%
stress -0.2471 -0.2421 -0.5156 -0.0026 -0.0180 0.0203
ε∞ 4.471090 4.183487 4.281914 -0.333537 0.094541 -0.102711
Br1 -0.00101 0.04878 -0.06741
Br2 0.03604 -0.08082 -0.14216
Br3 0.00086 0.04240 -0.08211
Br4 -0.02977 0.02427 0.05598
Br5 0.00031 -0.05759 0.08883
Br6 0.01414 -0.00787 -0.07485
Br7 -0.03914 -0.02293 0.02545
Br8 0.03328 0.02436 0.06054
Br9 -0.00621 -0.05148 0.08850
Br10 -0.06262 0.06188 0.07990
Br11 -0.00184 -0.07097 0.09571
Br12 -0.03048 -0.01608 -0.05108
Br13 -0.00220 0.05437 -0.07924
Br14 0.02428 0.02317 0.05949
Br15 0.00197 -0.04017 0.01447
Br16 0.02605 -0.02238 -0.06599
Br17 -0.08457 -0.01441 -0.09800
Br18 -0.03057 0.03465 -0.03610
Br19 0.07738 -0.02730 0.05830
Br20 -0.05649 0.02741 -0.03578
Br21 0.03528 0.02645 0.06423
Br22 -0.03897 -0.02731 -0.06905
Br23 0.03412 -0.02334 -0.04921
Br24 -0.03043 0.02385 0.06895
Br25 -0.03197 0.02736 0.05422
Br26 0.00218 -0.00319 -0.01368
Br27 -0.03079 -0.02055 -0.06911
Br28 -0.00951 0.00697 0.02665
Rb1 -0.00546 -0.00089 0.00691
Rb2 0.00337 -0.00329 0.00786
Rb3 0.00305 0.00333 -0.00734
Sb1 0.00568 -0.00500 -0.01194
Sb2 0.05139 0.07008 0.13785
Sb3 0.00913 0.01800 -0.01509
Sb4 -0.00973 -0.00404 -0.01231
Sb5 0.14325 -0.01773 -0.01341

strain yz +2%
stress 0.0483 -0.1393 -0.0167 0.4767 -0.0412 -0.0016
ε∞ 4.442232 4.201451 4.306486 -0.364526 0.098441 -0.104972
Br1 -0.01173 0.12927 -0.13469
Br2 -0.01556 0.10581 0.13908
Br3 0.00003 0.09948 -0.09605
Br4 0.03420 -0.05494 -0.05572
Br5 -0.01066 -0.14745 0.12551
Br6 -0.04276 0.04555 0.03818
Br7 -0.05410 -0.04006 0.03951
Br8 -0.04076 -0.04789 -0.05802
Br9 -0.00415 -0.12004 0.10647
Br10 0.05364 -0.05497 -0.08955
Br11 0.01973 -0.17176 0.17019
Br12 0.02364 0.04647 0.04737
Br13 -0.00119 0.14042 -0.13140
Br14 -0.03890 -0.07341 -0.05279
Br15 -0.00404 -0.12582 0.07639
Br16 -0.03955 0.05860 0.05298
Br17 0.00359 0.01618 0.02512
Br18 -0.07452 0.09508 -0.07321
Br19 0.09091 -0.02813 0.07664
Br20 -0.08187 0.01392 -0.06369
Br21 -0.03586 -0.04426 -0.06476
Br22 0.05410 0.05956 0.07255
Br23 -0.03106 0.05900 0.05768
Br24 0.03762 -0.05875 -0.04392
Br25 0.03260 -0.05240 -0.06731
Br26 0.03174 0.01825 -0.00360
Br27 0.03475 0.06331 0.04413
Br28 -0.00683 -0.01684 -0.01269
Rb1 0.00040 0.01506 -0.00248
Rb2 0.00500 -0.00931 0.00502
Rb3 -0.00017 0.00189 -0.00517
Sb1 0.01328 -0.04355 0.04446
Sb2 0.12785 -0.14025 -0.10636
Sb3 -0.04330 0.08961 -0.07580
Sb4 0.02022 0.01188 0.00878
Sb5 -0.04627 0.16048 0.00713

strain yz -2%
stress -0.0643 0.0995 -0.0250 -0.4719 0.0413 0.0037
ε∞ 4.528712 4.207249 4.306060 -0.323263 0.094682 -0.101620
Br1 0.01100 -0.11631 0.12217
Br2 0.01883 -0.11458 -0.15541
Br3 0.00066 -0.08874 0.08463
Br4 -0.03821 0.05903 0.05998
Br5 0.00894 0.13275 -0.11156
Br6 0.04631 -0.04891 -0.04232
Br7 0.05010 0.03565 -0.03859
Br8 0.04385 0.05236 0.06217
Br9 0.00333 0.10430 -0.09329
Br10 -0.06061 0.05950 0.09589
Br11 -0.01762 0.15509 -0.15617
Br12 -0.02680 -0.05155 -0.05111
Br13 0.00207 -0.12573 0.11862
Br14 0.04102 0.07707 0.05647
Br15 0.00401 0.11566 -0.07505
Br16 0.04286 -0.06200 -0.05867
Br17 -0.00472 -0.01428 -0.02786
Br18 0.06951 -0.08963 0.07144
Br19 -0.08757 0.02804 -0.07507
Br20 0.07967 -0.01436 0.06409
Br21 0.03948 0.04854 0.06829
Br22 -0.05680 -0.06451 -0.07754
Br23 0.03548 -0.06364 -0.06174
Br24 -0.04048 0.06048 0.04914
Br25 -0.03591 0.05884 0.07149
Br26 -0.03378 -0.02075 0.00124
Br27 -0.03836 -0.06534 -0.04969
Br28 0.00653 0.01861 0.01622
Rb1 -0.00043 -0.01313 0.00124
Rb2 -0.00394 0.00906 -0.00441
Rb3 0.00041 -0.00207 0.00499
Sb1 -0.01380 0.04558 -0.04381
Sb2 -0.12037 0.14777 0.12303
Sb3 0.04123 -0.08651 0.07265
Sb4 -0.02015 -0.01003 -0.00813
Sb5 0.05427 -0.15629 -0.01334

strain xz +2%
stress 0.0459 -0.0143 0.0152 -0.0440 0.4644 0.0607
ε∞ 4.495713 4.203254 4.300951 -0.337511 0.070740 -0.102138
Br1 0.04944 0.00529 0.00107
Br2 0.02675 -0.02385 -0.06933
Br3 0.03285 -0.00534 0.00327
Br4 -0.07985 0.02988 0.07592
Br5 -0.02929 -0.01044 0.00745
Br6 0.12043 -0.04807 -0.06762
Br7 -0.07540 -0.05192 0.06976
Br8 -0.08900 -0.03558 -0.08554
Br9 -0.02899 -0.00057 0.00670
Br10 -0.09716 0.06854 0.11707
Br11 -0.05312 -0.00288 0.01066
Br12 0.06989 0.01764 0.08292
Br13 0.02884 0.00719 -0.00218
Br14 -0.08362 -0.03992 -0.06737
Br15 -0.01119 -0.02011 0.00387
Br16 0.10591 -0.04087 -0.08508
Br17 0.12106 0.01225 0.14291
Br18 0.05523 -0.06069 0.06388
Br19 -0.19443 0.08437 -0.17033
Br20 0.16940 -0.07635 0.13479
Br21 -0.08776 -0.02669 -0.09085
Br22 0.10852 0.05200 0.09230
Br23 0.07797 -0.03319 -0.08176
Br24 -0.10227 0.03561 0.07700
Br25 -0.08642 0.03761 0.08681
Br26 -0.02671 0.00868 -0.00017
Br27 0.09728 0.04078 0.07275
Br28 0.00797 -0.00132 -0.00079
Rb1 0.00642 0.00028 0.01103
Rb2 0.01403 0.00074 -0.00932
Rb3 -0.00698 -0.00253 -0.00664
Sb1 0.00494 -0.01086 0.01140
Sb2 -0.02029 0.14423 -0.07718
Sb3 -0.01149 -0.01543 -0.00975
Sb4 0.00246 0.01310 0.01606
Sb5 -0.01544 -0.05162 -0.26368

strain xz -2%
stress -0.0865 -0.0022 -0.0546 0.0385 -0.4717 -0.0575
ε∞ 4.482051 4.204904 4.316229 -0.350230 0.122083 -0.105513
Br1 -0.04928 -0.00503 -0.00463
Br2 -0.02595 0.02193 0.06915
Br3 -0.03206 0.00724 -0.00634
Br4 0.07249 -0.02537 -0.06921
Br5 0.03033 0.00791 -0.00339
Br6 -0.11832 0.04850 0.05603
Br7 0.07072 0.04716 -0.06756
Br8 0.09769 0.04079 0.09358
Br9 0.02831 -0.00322 -0.00262
Br10 0.08966 -0.06290 -0.10805
Br11 0.05097 0.00309 -0.00857
Br12 -0.07917 -0.02340 -0.08929
Br13 -0.02913 -0.00496 -0.00097
Br14 0.08637 0.04596 0.07273
Br15 0.01080 0.01841 -0.00315
Br16 -0.10031 0.03680 0.07620
Br17 -0.13880 -0.01434 -0.15989
Br18 -0.06002 0.06545 -0.06656
Br19 0.21552 -0.09438 0.18322
Br20 -0.18221 0.08304 -0.14145
Br21 0.09653 0.03197 0.09953
Br22 -0.11572 -0.05679 -0.10107
Br23 -0.06999 0.02828 0.07568
Br24 0.09624 -0.03158 -0.06816
Br25 0.07851 -0.03153 -0.08152
Br26 0.02712 -0.00890 -0.00127
Br27 -0.10377 -0.04457 -0.08141
Br28 -0.00942 0.00182 0.00310
Rb1 -0.00774 -0.00036 -0.01132
Rb2 -0.01264 -0.00043 0.00940
Rb3 0.00779 0.00284 0.00651
Sb1 -0.00607 0.01149 -0.01349
Sb2 0.02909 -0.14500 0.07763
Sb3 0.01237 0.01624 0.01147
Sb4 -0.00333 -0.01241 -0.01699
Sb5 0.04346 0.04622 0.27273

strain xy +2%
stress -0.0570 -0.0139 -0.0474 -0.0053 0.0584 0.4002
ε∞ 4.492695 4.199465 4.304186 -0.339208 0.091410 -0.122616
Br1 -0.05359 0.00064 0.00414
Br2 0.01128 -0.02160 -0.01343
Br3 -0.03203 0.00143 -0.00383
Br4 -0.09775 0.09012 0.04001
Br5 0.05331 0.02070 -0.00614
Br6 0.05462 -0.05169 -0.05956
Br7 0.10765 0.09291 -0.04297
Br8 -0.09429 -0.06654 -0.04010
Br9 0.02671 -0.00830 0.00018
Br10 -0.06245 0.07842 0.06281
Br11 0.04223 -0.01726 0.00689
Br12 0.07611 0.04972 0.03408
Br13 -0.03713 -0.02222 0.00642
Br14 -0.07319 -0.08619 -0.02780
Br15 0.03041 0.02745 -0.01128
Br16 0.07456 -0.07963 -0.03899
Br17 0.01109 0.02669 0.00212
Br18 -0.11527 0.14157 -0.07374
Br19 0.09680 -0.03808 0.07965
Br20 -0.05844 0.02027 -0.05656
Br21 -0.08069 -0.06953 -0.04599
Br22 0.08345 0.07295 0.04995
Br23 0.10205 -0.09827 -0.04127
Br24 -0.07422 0.07835 0.03614
Br25 -0.10102 0.08646 0.03592
Br26 0.00989 -0.01314 0.00951
Br27 0.06692 0.07700 0.02904
Br28 -0.01986 0.01211 0.00192
Rb1 -0.01133 -0.00458 -0.00022
Rb2 -0.00897 0.01746 0.00367
Rb3 0.00866 0.00903 -0.00180
Sb1 0.01423 -0.00086 0.00597
Sb2 0.01189 -0.23463 0.13858
Sb3 -0.00019 0.00518 -0.04070
Sb4 0.02838 0.01209 0.01773
Sb5 0.01020 -0.10805 -0.06034

strain xy -2%
stress 0.0291 -0.0160 0.0294 -0.0001 -0.0597 -0.3986
ε∞ 4.484815 4.212979 4.307986 -0.348061 0.101741 -0.085273
Br1 0.05462 0.00299 -0.00403
Br2 -0.01157 0.02197 0.01328
Br3 0.03197 0.00175 0.00249
Br4 0.08970 -0.08331 -0.03550
Br5 -0.05288 -0.02551 0.00729
Br6 -0.05127 0.04653 0.05504
Br7 -0.11928 -0.10411 0.04964
Br8 0.09933 0.07324 0.04591
Br9 -0.02650 0.00270 0.00283
Br10 0.05889 -0.07557 -0.05747
Br11 -0.04250 0.01361 -0.00802
Br12 -0.08142 -0.05744 -0.03819
Br13 0.03995 0.02507 -0.00665
Br14 0.07887 0.09211 0.03152
Br15 -0.03117 -0.02915 0.01148
Br16 -0.06650 0.07516 0.03353
Br17 -0.01070 -0.02592 -0.00409
Br18 0.10581 -0.12919 0.06621
Br19 -0.09355 0.03782 -0.07588
Br20 0.05624 -0.02053 0.05434
Br21 0.08701 0.07384 0.05035
Br22 -0.08740 -0.07880 -0.05505
Br23 -0.09607 0.08991 0.03597
Br24 0.06804 -0.07404 -0.03195
Br25 0.09656 -0.07861 -0.03290
Br26 -0.00960 0.01317 -0.01091
Br27 -0.07391 -0.08217 -0.03347
Br28 0.01771 -0.01262 -0.00074
Rb1 0.01173 0.00546 0.00102
Rb2 0.00891 -0.01636 -0.00205
Rb3 -0.00908 -0.00930 0.00038
Sb1 -0.01586 0.00391 -0.00584
Sb2 0.01108 0.23520 -0.13710
Sb3 -0.00111 -0.00728 0.04068
Sb4 -0.02881 -0.01028 -0.01869
Sb5 -0.00721 0.10573 0.05662
```

For the strain xx, ε∞ xx has the slope (4.493348 − 4.480402)/0.02 = 0.6473. The slope of the inverse is −ε∞⁻¹ (slope) ε∞⁻¹. Here and for the indices, ε∞ is the unstrained one of the permittivity's run, from a mesh of 3×3×3, whose xx, yy, zz, yz, xz and xy are 4.4888, 4.2060, 4.3082, -0.3441, 0.0966, -0.1034. With the light's pairs xx, yy, zz, yz, xz and xy as rows and the strains as columns, and averaged over the symmetry, p with the atoms held is:

```
-0.031  -0.117  -0.084   0.108  -0.020  -0.008
-0.051  -0.134  -0.120   0.018   0.000   0.020
-0.036  -0.138  -0.133   0.009   0.015   0.003
 0.093   0.037   0.040   0.058  -0.015  -0.011
-0.008  -0.008  -0.005  -0.006   0.066   0.017
 0.009   0.025  -0.002   0.006   0.001   0.051
```

The strain's forces shift the atoms by the inverse of the force constants times those forces, and the Raman tensors turn the shifts into a further change of ε∞, 4π/V times their product. That adds:

```
 0.512   0.432   0.416  -0.094   0.005  -0.005
 0.423   0.551   0.365  -0.027   0.003   0.005
 0.474   0.418   0.522  -0.003   0.009   0.016
-0.050  -0.014  -0.058   0.066  -0.003  -0.009
 0.008  -0.011   0.022   0.028   0.087   0.009
-0.018   0.013   0.021  -0.008   0.030   0.069
```

So the whole tensor is:

```
 0.481   0.315   0.332   0.013  -0.015  -0.013
 0.373   0.417   0.245  -0.010   0.003   0.025
 0.438   0.280   0.389   0.006   0.025   0.018
 0.043   0.023  -0.019   0.124  -0.018  -0.020
 0.000  -0.018   0.017   0.022   0.154   0.027
-0.009   0.038   0.019  -0.003   0.031   0.121
```

The strain yy was repeated from a mesh of 5×3×3, which returned these values of ε∞ for its two senses:

```
4.513664 4.231537 4.335676 -0.355764 0.099777 -0.109986
4.465393 4.180971 4.281918 -0.334037 0.093471 -0.097539
```

Its largest entry is p₁₁ = 0.481. The tests of the frequencies move the ions' part by up to 0.0010, and the Raman tensors' error by up to 0.0032. That repeat moves its column by up to 0.0012. In quadrature, and rounded up, that is ±0.004. The cutoff and the size of the strains weren't tested.

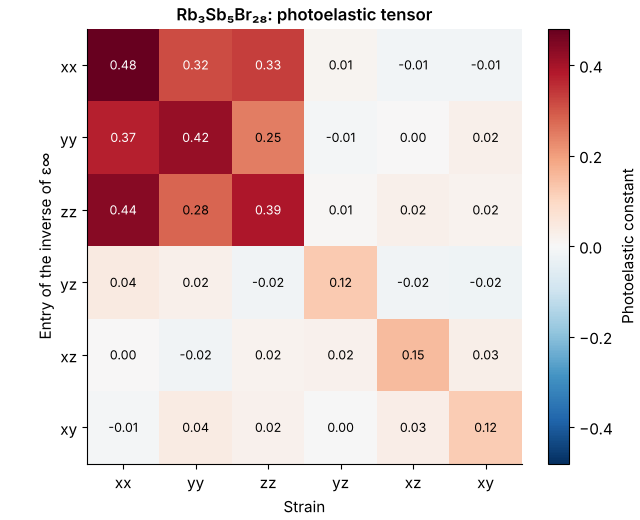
The photoelastic constants of polymorph S1 of Rb3Sb5Br28, with the atoms free: the change of each entry of the inverse of ε∞ for each strain.

The same stresses and forces give the elastic constants in GPa, with the atoms free:

```
16.7   8.0  11.2  -0.4  -1.9  -0.1
 8.0  18.5   7.2   0.6  -0.2   0.9
11.2   7.2  16.2   1.0   0.4   0.0
-0.4   0.6   1.0   5.3  -0.9   0.3
-1.9  -0.2   0.4  -0.9   4.3   0.6
-0.1   0.9   0.0   0.3   0.6   4.2
```

Their inverse gives the strains for a pressure of 1 GPa as -2.4951, -3.2245, -3.0223, 0.5101, -0.9905, 0.7647%. Through p, ε∞ then changes by 0.64703, 0.53328 and 0.59316 along x, y and z, and over 2n that is 0.15270, 0.13001 and 0.14289 in the index for each GPa.

Sound bends light in proportion to n⁶p²/ρv³. The density ρ is 4156 kg/m³, and the speed v of a compression along each axis, taken as √(C/ρ) with that axis's own constant, is 2007, 2108 and 1975 m/s. With the light's polarisation as rows and the sound's direction as columns, the figures in 10⁻¹⁵ s³/kg are:

```
622.23  231.32  310.80
307.72  332.87  139.67
455.91  161.13  378.84
```

That leaves out the coupling to shear waves along an axis of low symmetry.

The error bars are numerical, and rounded up. They leave out the functional's own error, which is usually the larger, and all effects of temperature.

These are this log's own runs. The modes and the unstrained crystal's tensors are from those of the earlier logs, whose wall times name their builds.

```
Our DFT code, r²SCAN+rVV10, the stress and forces of a strained cell: 36 atoms (P1 at rest), 4×3×3 k-points, 500 eV, 24 s (median of 12 runs) on one NVIDIA H100 GPU
Our DFT code, r²SCAN, ε∞ of a strained cell: 36 atoms (P1 at rest), 3×3×3 k-points, 500 eV, 4.0 min (median of 12 runs) on one NVIDIA H100 GPU; the unmoved cell's ε∞ took 8 s, but in a newer build
Our DFT code, r²SCAN, ε∞ of a strained cell, from a finer mesh: 36 atoms (P1 at rest), 5×3×3 k-points, 500 eV, 6.0 min (median of 2 runs) on one NVIDIA H100 GPU
```
